# Isotope shifts of the vibrations: Y12ZnSn4, polymorph F1

Y12ZnSn4 is treated as an alloy, with no charges.

The state of this polymorph that was run is F1-1.

The modes are from r²SCAN+rVV10, in our DFT code. The log of the vibrations tells of the occupations.

Changing an isotope changes the masses and leaves the force constants alone, so the shifts show which atoms each line belongs to. The dynamical matrix was built again from the force constants that were calculated for the vibrations at Γ, with each of the elements below in turn given another mass, and modes were paired by the overlap of their eigenvectors. A star marks a pair whose squared overlap is under 0.7, where the new mass mixes neighbouring modes and the shift means little. The masses are physical constants.

| Element | Usual mass (amu) | Substituted mass (amu) |
| --- | --- | --- |
| Zn | 65.380 | 67.925 |
| Sn | 118.710 | 123.905 |

| cm⁻¹ | Symmetry | Zn's share (%), and shift with ⁶⁸Zn (cm⁻¹) | Sn's share (%), and shift with ¹²⁴Sn (cm⁻¹) |
| --- | --- | --- | --- |
| 55.3 | Bg | 0, 0.00 | 15, -0.18 |
| 57.0 | Bu | 62, -0.68 | 2, -0.03 |
| 65.1 | Bu | 3, -0.04 | 35, -0.50 |
| 67.2 | Au | 17, -0.22 | 27, -0.40 |
| 70.4 | Bg | 0, 0.00 | 58, -0.88 |
| 74.3 | Ag | 0, 0.00 | 33, -0.54 |
| 83.9 | Au | 26, -0.42 | 22, -0.45 |
| 86.4 | Bg | 0, 0.00 | 13, -0.26 |
| 87.5 | Au | 0, 0.00 | 28, -0.47 |
| 88.7 | Ag | 0, 0.00 | 68, -1.31 |
| 91.5 | Bu | 59, -1.04 | 3, -0.07 |
| 94.3 | Ag | 0, 0.00 | 10, -0.20 |
| 94.6 | Bg | 0, 0.00 | 29, -0.60 |
| 98.0 | Bg | 0, 0.00 | 5, -0.11 |
| 99.4 | Bu | 2, -0.03 | 29, -0.64 |
| 103.4 | Bg | 0, 0.00 | 34, -0.74 |
| 104.8 | Ag | 0, 0.00 | 49, -1.14 |
| 106.9 | Bu | 3, -0.06 | 43, -1.00 |
| 109.5 | Ag | 0, 0.00 | 25, -0.57 |
| 115.2 | Bu | 6, -0.15 | 32, -0.80 |
| 117.0 | Au | 43, -0.95 | 8, -0.23 |
| 117.3 | Ag | 0, 0.00 | 13, -0.29 |
| 119.9 | Au | 2, -0.03 | 22, -0.54 |
| 120.1 | Bu | 15, -0.33 | 40, -0.99 |
| 126.8 | Au | 2, -0.03 | 2, -0.05 |
| 127.9 | Bg | 0, 0.00 | 13, -0.37 |
| 129.1 | Ag | 0, 0.00 | 8, -0.22 |
| 131.3 | Bu | 3, -0.08 | 21, -0.59 |
| 131.4 | Au | 0, 0.00 | 2, -0.05 |
| 134.5 | Au | 1, -0.03 | 35, -0.97 |
| 134.8 | Bg | 0, 0.00 | 43, -1.18 |
| 135.7 | Bu | 14, -0.36 | 7, -0.18 |
| 137.7 | Ag | 0, 0.00 | 15, -0.44 |
| 143.0 | Bu | 20, -0.51 | 18, -0.54 |
| 144.6 | Bg | 0, 0.00 | 2, -0.06 |
| 146.4 | Au | 2, -0.06 | 5, -0.14 |
| 148.6 | Ag | 0, 0.00 | 11, -0.34 |
| 153.7 | Ag | 0, 0.00 | 3, -0.10 |
| 157.2 | Bu | 1, -0.02 | 18, -0.63 |
| 162.1 | Bu | 4, -0.12 | 18, -0.55 |
| 166.4 | Ag | 0, 0.00 | 27, -0.93 |
| 167.4 | Bg | 0, 0.00 | 44, -1.52 |
| 175.7 | Au | 3, -0.10 | 20, -0.73 |
| 177.5 | Bu | 0, 0.00 | 37, -1.35 |
| 178.1 | Ag | 0, 0.00 | 8, -0.33 |
| 178.7 | Bg | 0, 0.00 | 45, -1.67 |
| 184.1 | Ag | 0, 0.00 | 29, -1.07 |
| 190.6 | Bu | 0, 0.00 | 38, -1.52 |

For a small change of mass, or a mode that the element dominates, and unless the mode mixes with a near one of its own symmetry, a shift is close to ω[√(1 − s(1 − m/m′)) − 1], where m and m′ are the two masses and s is the element's share of the kinetic energy. That is exact for a diatomic molecule, and for any mode to first order in the change of mass. For the mode at 179 cm⁻¹ (Bg) with ¹²⁴Sn that is 178.7 × [√(1 − 0.449 × 0.0419) − 1] = -1.69 cm⁻¹, against -1.67 from the whole matrix. The shifts are harmonic, and leave out the change of volume and the disorder of a mixture of isotopes.

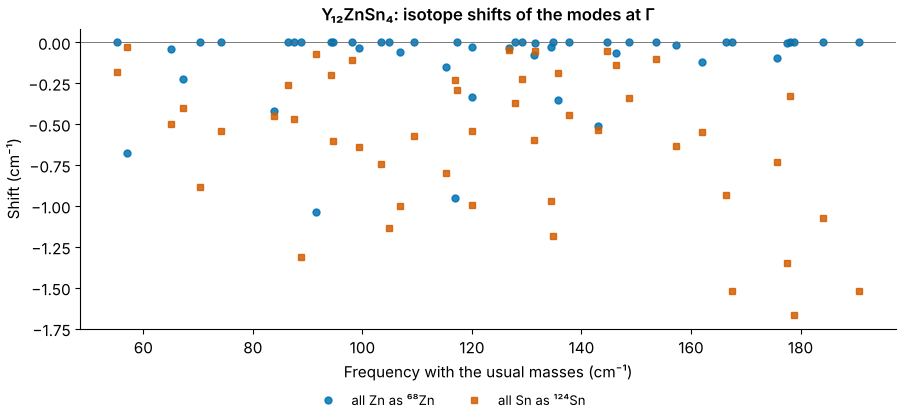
How far each real mode at Γ of polymorph F1 of Y12ZnSn4 moves when all atoms of one element are given another isotope's mass.
